# Compression and biaxial strain: K2Na5Li19Cu4Ag2Cl32, polymorph F2 (part 2 of 2)

Calculated with VASP (r²SCAN+rVV10).

The nominal charges in K2Na5Li19Cu4Ag2Cl32 are K +1, Na +1, Li +1, Cu +1, Ag +1 and Cl -1.

## Compression and biaxial strain of K2Na5Li19Cu4Ag2Cl32, polymorph F2

The levels, in eV, are:

```
on the mesh  k = 0.0000 0.0000 0.5000  highest filled 4.1872  lowest empty 7.0761
on the mesh  k = 0.0000 0.0000 0.0000  highest filled 4.1859  lowest empty 6.9676
at an edge   k = 0.0000 0.0000 0.0000  highest filled 4.1858  lowest empty 6.9675
```

The gap is 6.9675 − 4.1872 = 2.7803 eV.

Together, the points are:

| pressure (GPa) | volume (Å³/atom) | energy (meV/atom) | a, b, c (Å) | space group | gap (eV) | Ag–Cl (Å) | Cu–Cl (Å) | K–Cl (Å) | Li–Cl (Å) | Na–Cl (Å) |
| --- | --- | --- | --- | --- | --- | --- | --- | --- | --- | --- |
| 0.000 | 18.598 | 0.00 | 9.7760, 10.3743, 13.2240 | P1 | 2.497 | 2.7783 | 2.3760 | 3.0032 | 2.5776 | 2.7396 |
| 0.993 | 18.076 | 1.60 | 9.6731, 10.3041, 13.0970 | P1 | 2.578 | 2.7536 | 2.3684 | 2.9683 | 2.5540 | 2.7121 |
| 2.995 | 17.224 | 12.05 | 9.5039, 10.1816, 12.8825 | P1 | 2.691 | 2.7124 | 2.3622 | 2.9103 | 2.5155 | 2.6661 |
| 4.995 | 16.556 | 28.72 | 9.3671, 10.0777, 12.7077 | P1 | 2.780 | 2.6811 | 2.3589 | 2.8663 | 2.4833 | 2.6306 |

By 4.99 GPa the crystal's lengths have changed by -3.80% on average, and its mean bond lengths by -3.50% for Ag–Cl, -0.72% for Cu–Cl, -4.56% for K–Cl, -3.66% for Li–Cl and -3.98% for Na–Cl. The columns of bonds follow the same pairs of atoms at every pressure, those that at rest are within 1.2 times an atom's nearest distance and under 1 Å longer than the sum of the covalent radii, or else under 1.1 times that sum, counting only a cation's distances to anions.

The Birch–Murnaghan equation of third order is P = (3K/2)(x⁷ − x⁵)[1 + (3/4)(K′ − 4)(x² − 1)], with x = (V₀/V)^(1/3). With V₀ held at 18.598 Å³/atom, a fit to 4 points gives K = 32.5 ± 0.1 GPa and K′ = 4.78 ± 0.04, where the error bars are the standard errors of the fit. It returns the pressures 0.000 0.991 2.996 4.994 GPa, and misses none by more than 0.002. A single crystal under pressure has the same stress everywhere, so K should equal Reuss's bound from the elastic tensor, which is 32.1 GPa.

The parabola through the three points nearest to zero pressure gives the gap a slope of +90.2 ± 11.5 meV/GPa. Against the logarithm of the volume the slope, which is the gap's deformation potential, is -3.04 ± 0.25 eV. The error bar is the largest change as further points join the fit.

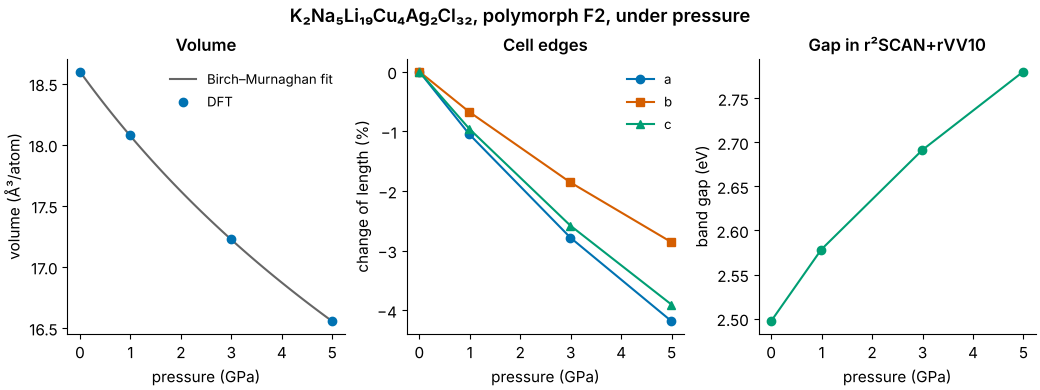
The volume of polymorph F2 against pressure (left), and the change in its cell's edges (middle) and its gap in DFT (right). That is the conventional P1 cell of these runs, whose a, b and c at rest are 9.78, 10.37 and 13.22 Å. At 4.99 GPa the volume is 11.0% smaller than at rest.

### As a strained film

The (0 0 1) planes are the lattice's most widely spaced, with the normal (0.00, 0.00, 1.00), and are the one orientation tried for a film. That plane is stretched or squeezed equally in all directions, as a substrate would hold it, with a positive misfit for a stretch, while the atoms, the thickness and the tilt of the cell's third axis relax. The cell is bulk crystal, with no surface or interface.

At a misfit of -2.0% the points were:

```
point 1
DAV:  14    -0.489214789708E+03    0.26188E-06   -0.63107E-06  3584   0.106E-02
   1 F= -.48921479E+03 E0= -.48921479E+03  d E =-.316141E-17
  in kB       8.85967    11.06656    -1.98015     0.21749     0.02535    -0.33211
  largest force 32.7 meV/Å
point 2
DAV:  11    -0.489218641839E+03   -0.51589E-06   -0.11863E-05  4024   0.129E-02
   1 F= -.48921864E+03 E0= -.48921864E+03  d E =-.363710E-12
  in kB       9.30174    11.57628    -1.22163     0.33403    -0.04261     0.10477
  largest force 20.3 meV/Å
point 3
DAV:  10    -0.489220157262E+03   -0.15367E-05   -0.85176E-06  3936   0.154E-02
   1 F= -.48922016E+03 E0= -.48922016E+03  d E =-.107194E-77
  in kB       9.24854    11.57937    -1.24446     0.34753    -0.00499    -0.00808
  largest force 18.8 meV/Å
point 4
DAV:   9    -0.489220012162E+03   -0.72870E-06   -0.71464E-06  3824   0.105E-02
   1 F= -.48922001E+03 E0= -.48922001E+03  d E =-.695325E-73
  in kB       9.22172    11.54799    -1.29190     0.34116    -0.00441    -0.07816
  largest force 26.5 meV/Å
point 5
DAV:   9    -0.489220696496E+03    0.21483E-06   -0.72007E-06  3680   0.145E-02
   1 F= -.48922070E+03 E0= -.48922070E+03  d E =-.254044E-70
  in kB       9.32186    11.64699    -1.21489     0.34821    -0.00874    -0.04689
  largest force 19.1 meV/Å
point 6
DAV:   9    -0.489220779234E+03    0.34987E-06   -0.26938E-06  3000   0.882E-03
   1 F= -.48922078E+03 E0= -.48922078E+03  d E =-.646007E-68
  in kB       9.30089    11.61698    -1.26056     0.34209    -0.01869    -0.04417
  largest force 7.2 meV/Å
```

The last point's cell, positions and forces are:

```
  volume of cell :     1168.32
      direct lattice vectors                 reciprocal lattice vectors
     9.580496107 -0.001912685 -0.040728115     0.104323884 -0.028587187 -0.011558619
     2.685939615  9.805641867 -0.009349563    -0.000131242  0.101984052 -0.035661413
     2.568257507  4.348304788 12.425774593     0.000341845 -0.000016964  0.080413162

 POSITION                                       TOTAL-FORCE (eV/Angst)
 -----------------------------------------------------------------------------------
      1.37606      1.62968      2.38245        -0.003254     -0.000913      0.000009
      7.54904      2.58310      1.77232        -0.003362      0.001610      0.002787
      4.14727      3.47059      1.08609         0.000711     -0.000292      0.001374
      6.05148      5.57383      3.24783         0.001936      0.001963     -0.000520
     10.26518      4.38709      0.34838        -0.003698      0.000633     -0.001218
      2.73507      6.40663      2.51701        -0.001551      0.002219      0.002183
      8.83394      7.41361      1.74194        -0.001120     -0.004615     -0.003106
      5.44045      8.40148      1.04825         0.000135      0.001245      0.000378
     11.63867      9.32185      0.32513         0.001895      0.000353      0.005414
      7.97555      4.84344     12.00753         0.001581      0.000482     -0.001168
      7.27446      7.60900      9.81487        -0.004285      0.000048      0.005792
      9.34625      9.71613     12.01736        -0.001017     -0.003214     -0.001309
      4.56503      5.76530     11.21316        -0.002213      0.000475     -0.002313
     12.04985     11.62887     10.65937         0.000854      0.000490     -0.000316
     10.71771      6.70231     10.62717         0.001825      0.001600      0.001109
      9.91293      9.47143      8.58013         0.000881      0.000048     -0.000606
      8.78809      4.66535      8.63668         0.001363      0.000889     -0.003500
      8.63266     12.60211      9.88527        -0.000487      0.001149     -0.001831
      2.53885      3.75218      9.12392         0.000784     -0.000003      0.000383
      4.85104      8.54107      4.92455        -0.001224      0.000242      0.000774
      6.66626     10.48609      7.37493        -0.000512      0.002361     -0.000983
      2.93997      3.62917      4.96338         0.000339     -0.000301      0.001161
      3.88199      8.61704      9.03039         0.000822      0.000996      0.000971
      5.94607     10.65636     11.37621        -0.000291      0.000624     -0.000860
      8.02195     10.10990      9.82934         0.000946     -0.000563     -0.000297
      6.64730     13.20926     11.32572         0.000852     -0.000445      0.000668
      4.57638     11.17689      9.18725         0.000233     -0.000117      0.000417
      4.80861      5.96370      1.13523        -0.000370     -0.000954     -0.000654
     10.66786     11.97716      8.53813        -0.000095      0.000365      0.000590
      6.67960      5.16161      9.88434        -0.000222      0.000099     -0.002036
      4.53849      3.23206      7.62142         0.001004      0.000817      0.000624
     10.01737     12.18716     12.05806        -0.001177      0.000455     -0.000731
     10.61723      3.89365      6.93062         0.001056     -0.001275     -0.000575
      9.31259      7.05047      8.68135        -0.001102     -0.000422      0.000700
      7.66521      5.44897      5.61183        -0.000214     -0.000547      0.000303
     10.06772      4.22412     10.68783        -0.000770      0.000220      0.000640
      4.06248      6.02708      4.75710        -0.000377      0.000336     -0.003008
     12.43121      9.52005      6.45765        -0.000092      0.000977      0.000857
     10.22862      6.78443      3.75913        -0.001132      0.000301     -0.000611
      3.11884      6.08937      9.20262         0.000820      0.000141      0.001229
      6.85108      7.86753      3.18689         0.001418      0.000110      0.000666
      5.99605     10.88074      4.71136        -0.000077     -0.001024     -0.000807
      3.40526      8.95775      2.51378        -0.000258      0.000061     -0.001465
      5.98283      7.99062      7.54236         0.003048      0.000190      0.001257
      9.42077      9.92664      1.92127         0.000604     -0.000330      0.000398
      5.57694      3.21454      3.16204        -0.000069     -0.000524     -0.001647
      3.39619      1.00218      1.02912        -0.000137     -0.000840     -0.000140
      9.01133      9.40509      6.15774         0.001239     -0.000692     -0.000960
      9.52600      1.95569      0.31169         0.000377     -0.000152     -0.000310
      8.17922      4.98679      1.65279        -0.000441     -0.000368      0.001541
      8.68227      7.26080     12.09034         0.000262     -0.001160      0.000311
      9.15627      2.36407      3.85284         0.000135     -0.000032     -0.000965
      5.28586      8.09681     11.32382         0.000261     -0.000093      0.000507
     10.83443      6.92714      0.36322         0.000334     -0.000924      0.000122
     11.38313      9.19256     10.59508         0.000593     -0.000223     -0.000344
      2.15034      3.99456      2.36027         0.000332     -0.000490     -0.000939
      6.86812      2.55020      5.77092         0.001044      0.000918      0.000706
     11.24753      6.75769      6.51635        -0.001283     -0.000781     -0.001475
      7.49809     10.69634      2.99481         0.001477      0.001099      0.000198
      9.06866      4.67290      3.86582        -0.002076      0.000264      0.000215
      8.10889      7.65571      5.12506         0.000344     -0.000353      0.000306
     12.73313     11.56881      7.24543        -0.000334      0.000213      0.000099
     10.90016      9.53949      4.15054        -0.002099     -0.001703     -0.000390
      5.36300      5.57647      7.26126         0.005835     -0.000640      0.000392
 -----------------------------------------------------------------------------------
    total drift:                               -0.008385      0.027019     -0.010050
```

The levels, in eV, are:

```
on the mesh  k = 0.0000 0.0000 0.0000  highest filled 3.2772  lowest empty 5.7318
at an edge   k = 0.0000 0.0000 0.0000  highest filled 3.2773  lowest empty 5.7317
```

The gap is 5.7317 − 3.2773 = 2.4544 eV.

At a misfit of +2.0% the points were:

```
point 1
DAV:  13    -0.489223295796E+03    0.55684E-06   -0.11243E-05  4208   0.192E-02
   1 F= -.48922330E+03 E0= -.48922330E+03  d E =-.447679E-75
  in kB     -10.36254   -12.14428    -0.20742    -0.14545    -0.09329     0.27340
  largest force 30.5 meV/Å
point 2
DAV:  14    -0.489226085270E+03    0.14593E-05   -0.39776E-06  3000   0.940E-03
   1 F= -.48922609E+03 E0= -.48922609E+03  d E =-.160541E-50
  in kB     -11.29781   -13.04633    -1.24143    -0.31852    -0.00512    -0.11165
  largest force 28.5 meV/Å
point 3
DAV:  10    -0.489228267535E+03    0.91994E-06   -0.14275E-05  4832   0.200E-02
   1 F= -.48922827E+03 E0= -.48922827E+03  d E =-.889510E-45
  in kB     -11.25693   -13.16641    -1.35600    -0.32933    -0.00521    -0.07537
  largest force 25.0 meV/Å
point 4
DAV:  10    -0.489226725893E+03    0.23341E-05   -0.29487E-05  5840   0.246E-02
   1 F= -.48922673E+03 E0= -.48922673E+03  d E =-.863905E-42
  in kB     -11.03107   -12.82154    -1.19395    -0.25699    -0.00766    -0.00789
  largest force 88.5 meV/Å
point 5
DAV:  11    -0.489229187359E+03   -0.12212E-05   -0.16611E-06  3232   0.632E-03
   1 F= -.48922919E+03 E0= -.48922919E+03  d E =-.292584E-40
  in kB     -11.15548   -13.04686    -1.19453    -0.31142    -0.00574    -0.03439
  largest force 65.4 meV/Å
point 6
DAV:   9    -0.489229212279E+03   -0.70171E-06   -0.12791E-05  4784   0.144E-02
   1 F= -.48922921E+03 E0= -.48922921E+03  d E =-.388763E-39
  in kB     -11.12114   -12.99920    -1.11886    -0.29144    -0.01317    -0.02339
  largest force 13.7 meV/Å
point 7
DAV:   8    -0.489228509110E+03   -0.21470E-05   -0.29796E-06  3424   0.943E-03
   1 F= -.48922851E+03 E0= -.48922851E+03  d E =-.188220E-37
  in kB     -11.15493   -12.98800    -1.15345    -0.26845    -0.00796    -0.00809
  largest force 24.4 meV/Å
point 8
DAV:   8    -0.489229427889E+03    0.20824E-07   -0.21545E-06  3160   0.844E-03
   1 F= -.48922943E+03 E0= -.48922943E+03  d E =-.443079E-37
  in kB     -11.15134   -13.01772    -1.17098    -0.28459    -0.01802    -0.03030
  largest force 13.6 meV/Å
point 9
DAV:   8    -0.489229250394E+03   -0.44547E-06   -0.70787E-06  3872   0.157E-02
   1 F= -.48922925E+03 E0= -.48922925E+03  d E =-.149637E-35
  in kB     -11.21645   -13.13815    -1.27624    -0.29361    -0.00894    -0.02343
  largest force 18.2 meV/Å
```

The last point's cell, positions and forces are:

```
  volume of cell :     1218.51
      direct lattice vectors                 reciprocal lattice vectors
     9.971526944 -0.001974934  0.007023039     0.100288927 -0.027466531 -0.012528209
     2.795575265 10.205871964  0.003619490     0.000045491  0.097983483 -0.037035912
     2.735326460  4.525221277 11.975440751    -0.000058829 -0.000013507  0.083522774

 POSITION                                       TOTAL-FORCE (eV/Angst)
 -----------------------------------------------------------------------------------
      1.41574      1.76182      2.37633        -0.002957     -0.006507      0.000227
      7.84158      2.73701      1.79431        -0.010562     -0.001643      0.006529
      4.29424      3.62262      1.05092        -0.006081      0.011259      0.000983
      6.25462      5.82576      3.15822         0.017880      0.003050      0.001253
     10.60205      4.58417      0.40824         0.005092      0.010430      0.010237
      2.76276      6.60776      2.43700         0.003758     -0.011973      0.003818
      9.14674      7.69051      1.81296         0.000314     -0.004872      0.001262
      5.68457      8.74177      1.08166         0.007660      0.002899     -0.002235
     12.19919      9.71210      0.26768        -0.003675     -0.008615     -0.001720
      8.39988      5.02188     11.62777         0.003593     -0.005241      0.006850
      7.71514      7.84598      9.55317        -0.003923      0.001675     -0.005722
      9.80902     10.13665     11.60148        -0.001975      0.006004      0.001439
      4.86622      6.00616     10.82594         0.003954      0.001911     -0.004304
     12.63233     12.13685     10.28045        -0.014741     -0.008514      0.000098
     11.23674      6.92967     10.28024        -0.004116     -0.002183     -0.005966
     10.37907      9.80630      8.23459        -0.000496     -0.003541      0.000158
      9.20447      4.87751      8.14126        -0.002852     -0.002526      0.000533
      9.11157     13.14675      9.53261         0.000345     -0.013918      0.004321
      2.72772      3.88138      8.72793        -0.003098      0.006313     -0.007097
      4.97211      8.93803      4.72455         0.004643     -0.000885     -0.002163
      7.03212     10.91205      7.12156         0.000186     -0.002203      0.000104
      3.35437      3.77549      4.79779         0.001918      0.000973      0.000805
      4.12234      8.98383      8.65948        -0.005720      0.002433     -0.006436
      6.26200     11.09797     10.92570         0.005224      0.000841      0.001000
      8.48602     10.53951      9.48168        -0.001528     -0.001668      0.001566
      7.00806     13.74111     10.88520        -0.002129     -0.000704     -0.001085
      4.84556     11.61312      8.76559        -0.000931     -0.000642     -0.000995
      4.99196      6.24593      1.11653         0.000412      0.001640      0.000005
     11.24158     12.52525      8.24983         0.000126     -0.000280     -0.000142
      7.06370      5.37111      9.49242         0.000045     -0.001112     -0.000444
      4.81336      3.33096      7.31059        -0.000274      0.000405      0.000178
     10.50472     12.71656     11.69256        -0.000462      0.001102      0.000591
     11.20402      4.01577      6.64512         0.000827     -0.002605      0.000056
      9.77439      7.33529      8.39062        -0.001365      0.000372      0.000356
      8.05217      5.57708      5.65883        -0.000126      0.000836      0.002962
     10.56896      4.41565     10.30922         0.000194      0.000160      0.002058
      4.25259      6.32631      4.64348         0.000887      0.001581      0.000885
     12.88037      9.94295      6.28117         0.002951      0.000300      0.005342
     10.61398      6.96711      3.66664         0.001781      0.005741     -0.000632
      3.38244      6.33870      8.82113         0.000104      0.000213     -0.001230
      7.12836      8.10822      3.25778        -0.000009      0.000418      0.000061
      6.12855     11.33785      4.54023        -0.001480      0.001072     -0.000476
      3.48422      9.35879      2.42666        -0.000496     -0.001552     -0.001980
      6.31395      8.33626      7.16253        -0.000832      0.001586     -0.000582
      9.68032     10.40824      2.02156         0.000455     -0.000076      0.001356
      5.72306      3.40828      3.13329        -0.000266      0.001808     -0.001486
      3.48982      1.04046      0.99609        -0.000765      0.001913     -0.000414
      9.37264      9.74699      5.90237         0.000230     -0.000889     -0.001391
      9.91847      2.05704      0.32762         0.000065      0.000894     -0.002161
      8.45169      5.19539      1.65447         0.001581     -0.001102     -0.003747
      9.09140      7.54192     11.70992         0.000260      0.001353     -0.001034
      9.49356      2.55426      3.75151         0.001890      0.001382     -0.001372
      5.63894      8.43179     10.85708        -0.001616     -0.001047      0.002297
     11.27146      7.22414      0.36091         0.000247      0.002104      0.000515
     11.92507      9.57079     10.19955        -0.000944     -0.002889      0.001218
      2.25143      4.16025      2.28283         0.000098     -0.001927     -0.000542
      7.18115      2.56170      5.57461        -0.001358      0.001165      0.000343
     11.78532      7.00230      6.31800        -0.000204      0.000969     -0.000534
      7.75267     11.18467      2.96204         0.001462     -0.000992     -0.000994
      9.47487      4.87512      3.87873         0.001899      0.001413      0.000926
      8.07291      7.91375      5.42538         0.001059      0.002048     -0.001364
     13.29236     12.08045      6.93864         0.000390      0.000793     -0.000940
     11.33307      9.75616      4.01803        -0.000344      0.011783     -0.000030
      5.59260      5.80449      7.07236         0.003795     -0.000732     -0.001116
 -----------------------------------------------------------------------------------
    total drift:                               -0.005938     -0.019597     -0.007630
```

The levels, in eV, are:

```
on the mesh  k = 0.0000 0.0000 0.5000  highest filled 2.9664  lowest empty 5.5328
on the mesh  k = 0.0000 0.0000 0.0000  highest filled 2.9649  lowest empty 5.4021
at an edge   k = 0.0000 0.0000 0.0000  highest filled 2.9651  lowest empty 5.4021
```

The gap is 5.4021 − 2.9664 = 2.4357 eV.

The stress that the unstrained cell keeps does work on any strain, which would favour one sign. So the strain energy is the energy less V₀ σ₀:ε, where ε is the whole strain of the relaxed cell. Together, the points are:

| misfit (%) | energy (meV/atom) | strain energy (meV/atom) | from the elastic tensor (meV/atom) | mean tension in the plane (GPa) | strain along the normal (%) | space group | gap (eV) |
| --- | --- | --- | --- | --- | --- | --- | --- |
| -2.0 | 2.75 | 2.72 | 2.78 | -1.168 | 2.20 | P1 | 2.454 |
| 0.0 | 0.00 | 0.00 | 0.00 | 0.000 | 0.00 | P1 | 2.497 |
| 2.0 | 2.61 | 2.65 | 2.78 | 1.101 | -1.60 | P1 | 2.436 |

The elastic tensor gives this plane a biaxial modulus M of 59.8 GPa, an energy of M e² per volume, and a strain along the normal of -0.88 e. The strain energies depart from that as the response stops being linear.

A strain can split a band edge or change which band it is, so the gap's slope is given for each side, from the unstrained point and the nearest other. For each 1% by which the misfit rises it is +21 meV when squeezed and -31 meV when stretched.

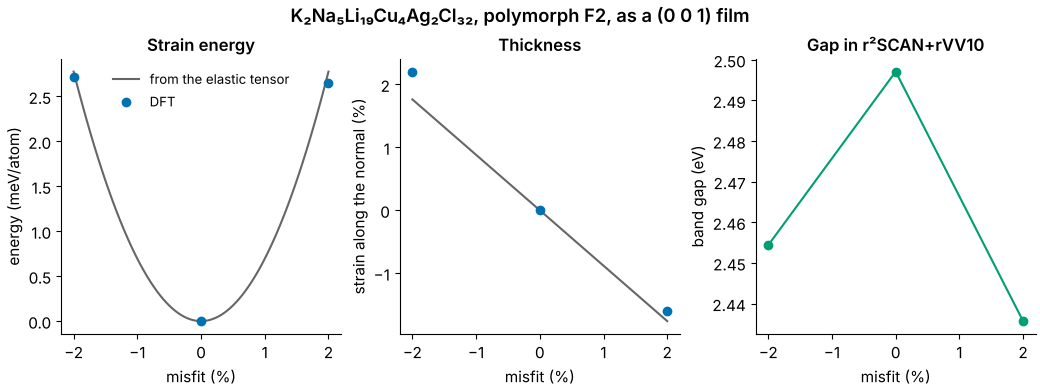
The strain energy of polymorph F2 when its (0 0 1) plane is stretched or squeezed equally in all directions (left), and its strain along the normal (middle) and its gap in DFT (right). The grey lines are what the elastic tensor predicts.

### How far to trust it

The error bars are those of the fits, and leave out the functional's error and the effect of temperature. These runs follow this polymorph alone, in its own cell and symmetry, so they would miss most transitions. These gaps are those of r²SCAN+rVV10, which are usually too small, so their changes mean more than their sizes.

Further known sources of error: the PAW files or their frozen cores.
